# Native point defects: Hf8GaMo4, polymorph F3

Hf8GaMo4 is treated as an alloy, with no charges.

## The set-up

The host is state F3-1, which belongs to polymorph F3. Its space group is P1, with 52 atoms in its smallest cell.

Each defect is put in a supercell of 104 atoms, whose edges are 13.15, 13.96 and 13.98 Å and whose angles are 98.0°, 62.2° and 117.7°. A defect lies 13.15 Å from its nearest image. The supercell's vectors are the rows (0, −1, −1), (1, 1, 0) and (1, −1, 0) in the small cell's. The cell is held at the perfect crystal's size and shape, as suits a dilute defect, and all the atoms move, with no symmetry imposed.

The energies are from VASP in r²SCAN+rVV10, with plane waves to 330 eV and lighter PAW datasets than the crystal's own relaxation had, as is usual for supercells. The supercell's k-mesh is 2×2×2, with a Gaussian smearing of 0.1 eV. The atoms are relaxed on it. A mesh with one more point along each axis then gives the energies that are used, and the difference measures their error. VASP's output for the small cell, with these settings, ended as follows.

```
       N       E                     dE             d eps       ncg     rms          rms(c)
...
DAV:   5    -0.190485030906E+04    0.44496E+00   -0.16945E+00 21760   0.239E+00    0.328E+00
DAV:   6    -0.190485702002E+04   -0.67110E-02   -0.16041E-01 20920   0.899E-01    0.135E+00
DAV:   7    -0.190485790570E+04   -0.88568E-03   -0.41324E-02 23470   0.509E-01    0.684E-01
DAV:   8    -0.190485855199E+04   -0.64629E-03   -0.23829E-02 21920   0.480E-01    0.450E-01
DAV:   9    -0.190485668591E+04    0.18661E-02   -0.90552E-03 22980   0.276E-01    0.211E-01
DAV:  10    -0.190485667622E+04    0.96846E-05   -0.20312E-03 22090   0.128E-01    0.134E-01
DAV:  11    -0.190485656912E+04    0.10710E-03   -0.75982E-04 19940   0.961E-02    0.647E-02
DAV:  12    -0.190485655417E+04    0.14951E-04   -0.11347E-04 16280   0.334E-02
   1 F= -.19048566E+04 E0= -.19047523E+04  d E =-.208481E+00

  free  energy   TOTEN  =     -1904.85655417 eV
  energy  without entropy=    -1904.64807322  energy(sigma->0) =    -1904.75231369
```

The perfect supercell's runs took 133 min of wall time on 16 CPU cores. VASP's last iterations for it, and its energy in eV, were these.

```
       N       E                     dE             d eps       ncg     rms          rms(c)
...
DAV:   4    -0.380972133174E+04    0.11873E-02   -0.85767E-02 13064   0.643E-01    0.968E-01
DAV:   5    -0.380972167627E+04   -0.34453E-03   -0.16034E-02 12400   0.284E-01    0.796E-01
DAV:   6    -0.380972224953E+04   -0.57326E-03   -0.71915E-03 12696   0.224E-01    0.467E-01
DAV:   7    -0.380972216995E+04    0.79583E-04   -0.88917E-03 10688   0.228E-01    0.232E-01
DAV:   8    -0.380972167681E+04    0.49314E-03   -0.26962E-03 10648   0.125E-01    0.913E-02
DAV:   9    -0.380972166905E+04    0.77530E-05   -0.42696E-04  6352   0.513E-02
   1 F= -.38097217E+04 E0= -.38095153E+04  d E =-.412663E+00

  free  energy   TOTEN  =     -3809.72166905 eV
  energy  without entropy=    -3809.30900568  energy(sigma->0) =    -3809.51533737
```

With the second sampling of k, which measures the error of the first, it gave this.

```
   1 F= -.38097157E+04 E0= -.38095070E+04  d E =-.417441E+00
```

With these settings the largest force in the small cell was 0.038 eV/Å, so its atoms were relaxed again, which left 0.087 eV/Å on a 4×4×3 mesh. All the work on the small cell took 23 min of wall time on 60 CPU cores. The perfect supercell's energy is −3809.5153 eV, or −36.6300 eV per atom, against −1904.7523/52 = −36.6299 from the small cell on that mesh. On the denser mesh the supercell's is −3809.5070 eV, which is the one that the defects are compared with. The runs have no spin.

A defect's formation energy is

E_f = E_defect − E_perfect − Σ n_i μ_i,

where n_i atoms of element i are added from a reservoir at the chemical potential μ_i. With no gap to speak of in these runs, the electrons screen any charge, so only neutral cells are needed.

## The chemical potentials

The potentials must add up to the crystal's energy, and mustn't be so high that another phase would grow instead. From the competing phases that the structure search had relaxed in its learned potential, those that bound this region were picked, with the pure elements, and calculated with the supercells' settings. Each takes the form that that potential puts lowest at 0 K, or a nearly equal one, so molecular elements are solids or lone molecules with no thermal energy. A phase whose cell had already been relaxed in DFT, for the crystal's stability, keeps that cell, and only its atoms move.

VASP's last line for each phase is this, with the cell that it's for.

```
Mo4Hf2          1 F= -.19453496E+03 E0= -.19453074E+03  d E =-.844043E-02
Ga2Hf4          1 F= -.20487067E+03 E0= -.20485916E+03  d E =-.230326E-01
Ga4             1 F= -.44131000E+02 E0= -.44128874E+02  d E =-.425191E-02
Mo1             1 F= -.25888005E+02 E0= -.25886349E+02  d E =-.331299E-02
Hf2             1 F= -.89954932E+02 E0= -.89951896E+02  d E =-.607227E-02
```

A phase's energy is its E0 over its atoms, and its formation energy is that less the pure elements' in the same proportions. For the crystal that is −36.6299 − (0.0769 × (−11.0322) + 0.3077 × (−25.8863) + 0.6154 × (−44.9759)) = −0.139 eV per atom.

| Phase | Space group | Energy (eV/atom) | Formation energy (eV/atom) | In the learned potential | Source | Wall time |
|---|---|---|---|---|---|---|
| HfMo₂ | Fd-3m | −32.4218 | −0.172 | −0.147 | DFT | 33 s on 16 CPU cores, with the cell held |
| Hf₂Ga | I4/mcm | −34.1432 | −0.482 | −0.458 | DFT | 4 min on 16 CPU cores, with the cell held |
| Ga | Cmce | −11.0322 | 0.000 | 0.000 | DFT | 4 min on 16 CPU cores, with the cell's relaxation |
| Mo | Im-3m | −25.8863 | 0.000 | 0.000 | DFT | 2 min on 16 CPU cores, with the cell's relaxation |
| Hf | P6_3/mmc | −44.9759 | 0.000 | 0.000 | DFT | 1 min on 16 CPU cores, with the cell's relaxation |
| Hf₈GaMo₄ | P1 | −36.6299 | −0.139 |  | DFT |  |

With these settings the crystal lies 52 meV per atom above a mixture of HfMo₂, Hf₂Ga and Hf, so no chemical potentials make it stable. A choice has to be made, and the one made here is to raise every other phase by those 52 meV per atom. The crystal then just touches that mixture, and the potentials can move only as far as the mixture's own can. This describes a metastable crystal that is kept from splitting, and a potential can exceed its pure element's by that much.

Writing Δμ for a potential less the pure element's, the crystal requires 0.0769 Δμ(Ga) + 0.3077 Δμ(Mo) + 0.6154 Δμ(Hf) = −0.139 eV. The region's corners are these, in eV.

| Δμ(Ga) | Δμ(Mo) | Δμ(Hf) | Phases that it touches |
|---|---|---|---|
| −1.39 | −0.21 | 0.05 | HfMo₂, Hf₂Ga, Hf |

So the neighbouring phases leave the potentials no room, and there is only one condition, fixed by those rival phases.

## Choosing each defect's site

The small cell has 26 distinct sites. Its vectors are (9.171, −0.004, −0.002), (−0.013, 10.542, 0.010) and (−0.006, −2.437, 10.345) Å.

| Site | Fractional coordinates | In the small cell | Nearest atom (Å) |
|---|---|---|---|
| Ga1 | 0.114 0.499 0.500 | 2 |  |
| Ga2 | 0.614 0.500 0.749 | 2 |  |
| Mo1 | 0.086 0.999 0.124 | 2 |  |
| Mo2 | 0.338 0.000 0.500 | 2 |  |
| Mo3 | 0.086 0.000 0.375 | 2 |  |
| Mo4 | 0.129 0.500 0.250 | 2 |  |
| Mo5 | 0.586 0.999 0.374 | 2 |  |
| Mo6 | 0.838 0.999 0.750 | 2 |  |
| Mo7 | 0.586 0.000 0.625 | 2 |  |
| Mo8 | 0.629 0.501 0.500 | 2 |  |
| Hf1 | 0.003 0.261 0.311 | 2 |  |
| Hf2 | 0.172 0.256 0.559 | 2 |  |
| Hf3 | 0.002 0.737 0.187 | 2 |  |
| Hf4 | 0.333 0.855 0.217 | 2 |  |
| Hf5 | 0.371 0.421 0.361 | 2 |  |
| Hf6 | 0.334 0.144 0.283 | 2 |  |
| Hf7 | 0.171 0.743 0.440 | 2 |  |
| Hf8 | 0.371 0.578 0.638 | 2 |  |
| Hf9 | 0.503 0.262 0.561 | 2 |  |
| Hf10 | 0.672 0.257 0.809 | 2 |  |
| Hf11 | 0.502 0.737 0.437 | 2 |  |
| Hf12 | 0.833 0.854 0.467 | 2 |  |
| Hf13 | 0.870 0.420 0.610 | 2 |  |
| Hf14 | 0.834 0.144 0.533 | 2 |  |
| Hf15 | 0.671 0.743 0.691 | 2 |  |
| Hf16 | 0.872 0.577 0.887 | 2 |  |

No interstitial was tried. Every vacancy and antisite was first relaxed, shaken and neutral, in the potential PET-MAD, with the far atoms held, and the lowest site of each kind went on to DFT. The table gives the energy that it returned for each, in eV, with a star where the relaxation hadn't ended. The perfect supercell's was −929.264.

| Defect | Sites | Chosen |
|---|---|---|
| Ga vacancy | Ga1 −923.557; Ga2 −923.555 | Ga1 |
| Ga-on-Mo antisite | Mo1 −921.262; Mo2 −921.246; Mo3 −921.262; Mo4 −922.574; Mo5 −921.261; Mo6 −921.245; Mo7 −921.262; Mo8 −922.573 | Mo4 |
| Ga-on-Hf antisite | Hf1 −924.338; Hf2 −924.578; Hf3 −924.371; Hf4 −924.543; Hf5 −924.916; Hf6 −924.526; Hf7 −924.599; Hf8 −924.906; Hf9 −924.332; Hf10 −924.568; Hf11 −924.389; Hf12 −924.536; Hf13 −924.909; Hf14 −924.532; Hf15 −924.607; Hf16 −924.845 | Hf5 |
| Mo vacancy | Mo1 −914.429; Mo2 −914.435; Mo3 −914.437; Mo4 −916.767; Mo5 −914.428; Mo6 −914.433; Mo7 −914.436; Mo8 −916.765 | Mo4 |
| Mo-on-Ga antisite | Ga1 −935.531; Ga2 −935.530 | Ga1 |
| Mo-on-Hf antisite | Hf1 −932.309; Hf2 −932.481; Hf3 −932.302; Hf4 −932.796; Hf5 −932.637; Hf6 −932.800; Hf7 −932.494; Hf8 −932.641; Hf9 −932.297; Hf10 −932.477; Hf11 −932.314; Hf12 −932.791; Hf13 −932.634; Hf14 −932.804; Hf15 −932.497; Hf16 −932.644 | Hf14 |
| Hf vacancy | Hf1 −918.405; Hf2 −918.540; Hf3 −918.391; Hf4 −918.398; Hf5 −919.426; Hf6 −918.391; Hf7 −918.531; Hf8 −919.344; Hf9 −918.398; Hf10 −918.534; Hf11 −918.399; Hf12 −918.396; Hf13 −919.426; Hf14 −918.391; Hf15 −918.536; Hf16 −919.412 | Hf5 |
| Hf-on-Ga antisite | Ga1 −931.010; Ga2 −931.009 | Ga1 |
| Hf-on-Mo antisite | Mo1 −924.969; Mo2 −924.974; Mo3 −924.976; Mo4 −925.164; Mo5 −924.969; Mo6 −924.975; Mo7 −924.976; Mo8 −925.164 | Mo4 |

Together these 78 relaxations took 2 min of wall time on 60 CPU cores.

## The defects, one by one

Each energy's error bar adds these in quadrature, in this order: its change with the second sampling of k, and the energy that the optimiser still expected to gain, or that of the last three steps where a large force was left. The sum goes up to the next 0.01 eV, unless it's within 0.003 eV of the one below, and is never under 0.01 eV. In VASP's lines F is the free energy and E0 the energy without smearing, which is the one used, and the count of steps starts again whenever the program did.

### The Ga vacancy, on site Ga1

#### Charge 0

VASP printed this energy after each step of the relaxation, in eV, and then these last iterations.

```
   1 F= -.37956597E+04 E0= -.37954421E+04  d E =-.435214E+00
   1 F= -.37957430E+04 E0= -.37955272E+04  d E =-.379574E+04
   2 F= -.37957618E+04 E0= -.37955472E+04  d E =-.379576E+04
   3 F= -.37957714E+04 E0= -.37955580E+04  d E =-.379577E+04
   4 F= -.37957764E+04 E0= -.37955641E+04  d E =-.379578E+04
   5 F= -.37957786E+04 E0= -.37955662E+04  d E =-.379578E+04
   6 F= -.37957774E+04 E0= -.37955645E+04  d E =-.379578E+04
   7 F= -.37957794E+04 E0= -.37955668E+04  d E =-.379578E+04
   1 F= -.37957797E+04 E0= -.37955672E+04  d E =-.424908E+00

       N       E                     dE             d eps       ncg     rms          rms(c)
...
DAV:   2    -0.379583917338E+04   -0.19592E-01   -0.52975E-01 13455   0.165E+00    0.309E+00
DAV:   3    -0.379577871322E+04    0.60460E-01   -0.27725E-01 13740   0.115E+00    0.810E-01
DAV:   4    -0.379578028776E+04   -0.15745E-02   -0.40977E-02 12060   0.431E-01    0.671E-01
DAV:   5    -0.379577987210E+04    0.41566E-03   -0.13726E-02 13170   0.271E-01    0.521E-01
DAV:   6    -0.379577958061E+04    0.29148E-03   -0.50051E-03 11115   0.163E-01    0.377E-01
DAV:   7    -0.379577966697E+04   -0.86356E-04   -0.17494E-03 10530   0.908E-02
   1 F= -.37957797E+04 E0= -.37955672E+04  d E =-.424908E+00

  free  energy   TOTEN  =     -3795.77966697 eV
  energy  without entropy=    -3795.35475883  energy(sigma->0) =    -3795.56721290
```

It started from PET-MAD's structure, slightly shaken. In 9 steps F fell by 0.12 eV, E0 ended at −3795.5672 eV, and the largest force ended at 0.012 eV/Å. The relaxation and the second sampling of k took 173 min of wall time on 60 CPU cores.

Its atoms are Ga 1 to 7, Mo 8 to 39 and Hf 40 to 103. These are the relaxed atoms nearest to the defect, and any others that moved far.

| Atom | From the defect (Å) | Offset x, y, z (Å) | Moved (Å) |
|---|---|---|---|
| Mo19 | 2.44 | 0.11 −0.54 2.38 | 0.22 |
| Mo11 | 2.44 | 0.11 0.56 −2.37 | 0.22 |
| Hf84 | 2.65 | −2.15 −1.07 1.11 | 0.09 |
| Hf103 | 2.65 | −2.15 1.07 −1.12 | 0.09 |
| Hf47 | 2.76 | 2.33 0.53 1.37 | 0.07 |
| Hf44 | 2.76 | 2.33 −0.54 −1.39 | 0.07 |
| Hf41 | 2.78 | 0.55 −2.67 0.54 | 0.09 |
| Hf46 | 2.78 | 0.54 2.67 −0.53 | 0.09 |
| Hf40 | 3.07 | −1.03 −2.09 −1.99 | 0.07 |
| Hf58 | 3.07 | −1.05 2.09 1.99 | 0.07 |
| Mo31 | 4.41 | −4.41 0.01 0.00 | 0.04 |
| Hf59 | 4.42 | 2.02 3.21 2.27 | 0.03 |
| Hf45 | 4.44 | 2.04 −3.22 −2.27 | 0.03 |
| Hf50 | 4.46 | 3.54 2.63 −0.65 | 0.03 |

E_defect − E_perfect = −3795.5672 − (−3809.5153) = 13.948 eV.

With the second sampling of k the same atoms gave this.

```
   1 F= -.37957897E+04 E0= -.37955799E+04  d E =-.419620E+00
```

There the difference is −3795.5799 − (−3809.5070) = 13.927 eV, which is the one used, as that mesh is denser. The error bar is √(0.021² + 0.000²), which is rounded to 0.02 eV.

Against the pure elements, E_f = 13.927 + (−11.032) = 2.89 ± 0.02 eV. It becomes 2.89 + (−1.39) = 1.50 eV when fixed by the rival phases.

### The Ga-on-Mo antisite, on site Mo4

#### Charge 0

VASP printed this energy after each step of the relaxation, in eV, and then these last iterations.

```
   1 F= -.37960465E+04 E0= -.37958318E+04  d E =-.429456E+00
   1 F= -.37962097E+04 E0= -.37959982E+04  d E =-.379621E+04
   2 F= -.37962310E+04 E0= -.37960189E+04  d E =-.379623E+04
   3 F= -.37962344E+04 E0= -.37960219E+04  d E =-.379623E+04
   4 F= -.37962325E+04 E0= -.37960185E+04  d E =-.379623E+04
   5 F= -.37962369E+04 E0= -.37960233E+04  d E =-.379624E+04
   1 F= -.37962374E+04 E0= -.37960238E+04  d E =-.427215E+00

       N       E                     dE             d eps       ncg     rms          rms(c)
...
DAV:   5    -0.379623765272E+04    0.10776E-02   -0.32294E-02 12975   0.441E-01    0.955E-01
DAV:   6    -0.379623826687E+04   -0.61415E-03   -0.18696E-02 12945   0.332E-01    0.720E-01
DAV:   7    -0.379623829813E+04   -0.31261E-04   -0.13881E-02 13245   0.289E-01    0.361E-01
DAV:   8    -0.379623763440E+04    0.66373E-03   -0.84300E-03 11355   0.221E-01    0.170E-01
DAV:   9    -0.379623740022E+04    0.23418E-03   -0.25942E-03 10920   0.111E-01    0.974E-02
DAV:  10    -0.379623737403E+04    0.26186E-04   -0.28306E-04  5955   0.436E-02
   1 F= -.37962374E+04 E0= -.37960238E+04  d E =-.427215E+00

  free  energy   TOTEN  =     -3796.23737403 eV
  energy  without entropy=    -3795.81015914  energy(sigma->0) =    -3796.02376658
```

It started from PET-MAD's structure, slightly shaken. In 7 steps F fell by 0.19 eV, E0 ended at −3796.0238 eV, and the largest force ended at 0.019 eV/Å. The relaxation and the second sampling of k took 103 min of wall time on 60 CPU cores.

Its atoms are Ga 1 to 9, Mo 10 to 40 and Hf 41 to 104. These are the relaxed atoms nearest to the defect, and any others that moved far.

| Atom | From the defect (Å) | Offset x, y, z (Å) | Moved (Å) |
|---|---|---|---|
| Ga5 (the defect's) | 0.00 | 0.00 0.00 0.00 | 0.19 |
| Ga8 | 2.66 | 0.01 0.61 −2.59 | 0.05 |
| Ga1 | 2.66 | 0.00 −0.62 2.59 | 0.05 |
| Hf104 | 2.77 | −2.29 0.51 1.47 | 0.14 |
| Hf101 | 2.78 | −2.30 −0.52 −1.47 | 0.13 |
| Hf64 | 2.81 | 2.34 1.09 −1.12 | 0.09 |
| Hf45 | 2.81 | 2.33 −1.10 1.12 | 0.09 |
| Hf58 | 2.90 | 0.65 −2.06 −1.93 | 0.08 |
| Hf47 | 2.90 | 0.64 2.06 1.93 | 0.08 |
| Hf43 | 2.91 | −0.96 2.67 −0.65 | 0.02 |
| Hf41 | 2.91 | −0.95 −2.67 0.65 | 0.02 |
| Hf44 | 4.36 | 2.08 3.81 −0.35 | 0.03 |
| Hf46 | 4.37 | 2.10 −3.82 0.36 | 0.03 |
| Ga4 | 4.59 | 4.59 0.00 0.00 | 0.06 |

E_defect − E_perfect = −3796.0238 − (−3809.5153) = 13.492 eV.

With the second sampling of k the same atoms gave this.

```
   1 F= -.37962403E+04 E0= -.37960223E+04  d E =-.436016E+00
```

There the difference is −3796.0223 − (−3809.5070) = 13.485 eV, which is the one used, as that mesh is denser. The error bar is √(0.007² + 0.000²), which is rounded to 0.01 eV.

Against the pure elements, E_f = 13.485 − (−11.032) + (−25.886) = −1.37 ± 0.01 eV. It becomes −1.37 − (−1.39) + (−0.21) = −0.18 eV when fixed by the rival phases.

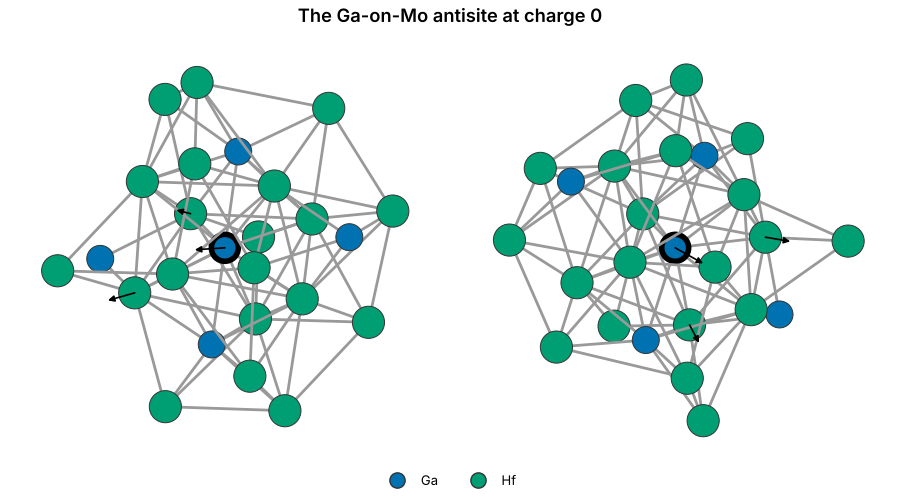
The relaxed atoms within 4.7 Å of the Ga-on-Mo antisite at charge 0, in two views. The defect's own atom has a thick black ring. An arrow starts at an atom's new place and shows the move that brought it there, 6 times enlarged, where that is over 0.1 Å.

### The Ga-on-Hf antisite, on site Hf5

#### Charge 0

VASP printed this energy after each step of the relaxation, in eV, and then these last iterations.

```
   1 F= -.37756965E+04 E0= -.37754906E+04  d E =-.411853E+00
   1 F= -.37759126E+04 E0= -.37757119E+04  d E =-.377591E+04
   2 F= -.37759438E+04 E0= -.37757447E+04  d E =-.377594E+04
   3 F= -.37759502E+04 E0= -.37757520E+04  d E =-.377595E+04
   4 F= -.37759525E+04 E0= -.37757551E+04  d E =-.377595E+04
   5 F= -.37759538E+04 E0= -.37757563E+04  d E =-.377595E+04
   6 F= -.37759525E+04 E0= -.37757549E+04  d E =-.377595E+04
   7 F= -.37759545E+04 E0= -.37757571E+04  d E =-.377595E+04
   1 F= -.37759547E+04 E0= -.37757572E+04  d E =-.394956E+00

       N       E                     dE             d eps       ncg     rms          rms(c)
...
DAV:   3    -0.377595814778E+04    0.28756E-01   -0.21225E-01 13665   0.107E+00    0.109E+00
DAV:   4    -0.377595509430E+04    0.30535E-02   -0.56248E-02 12600   0.512E-01    0.840E-01
DAV:   5    -0.377595518969E+04   -0.95389E-04   -0.19943E-02 12900   0.323E-01    0.633E-01
DAV:   6    -0.377595522238E+04   -0.32691E-04   -0.13158E-02 12300   0.255E-01    0.423E-01
DAV:   7    -0.377595469787E+04    0.52451E-03   -0.47940E-03 10620   0.143E-01    0.122E-01
DAV:   8    -0.377595468965E+04    0.82200E-05   -0.13693E-03  9720   0.793E-02
   1 F= -.37759547E+04 E0= -.37757572E+04  d E =-.394956E+00

  free  energy   TOTEN  =     -3775.95468965 eV
  energy  without entropy=    -3775.55973389  energy(sigma->0) =    -3775.75721177
```

It started from PET-MAD's structure, slightly shaken. In 9 steps F fell by 0.26 eV, E0 ended at −3775.7572 eV, and the largest force ended at 0.010 eV/Å. The relaxation and the second sampling of k took 64 min of wall time on 60 CPU cores.

Its atoms are Ga 1 to 9, Mo 10 to 41 and Hf 42 to 104. These are the relaxed atoms nearest to the defect, and any others that moved far.

| Atom | From the defect (Å) | Offset x, y, z (Å) | Moved (Å) |
|---|---|---|---|
| Ga5 (the defect's) | 0.00 | 0.00 0.00 0.00 | 0.24 |
| Ga4 | 2.64 | 2.05 1.17 −1.17 | 0.09 |
| Mo13 | 2.71 | −2.29 0.76 −1.23 | 0.41 |
| Mo17 | 2.72 | 2.21 0.62 1.47 | 0.16 |
| Hf46 | 2.81 | −0.63 −2.59 −0.87 | 0.13 |
| Hf48 | 2.92 | −0.18 0.96 2.76 | 0.08 |
| Ga1 | 2.93 | −2.55 0.47 1.37 | 0.06 |
| Hf66 | 3.02 | 2.53 −1.54 −0.57 | 0.05 |
| Hf49 | 3.09 | 0.99 −2.12 2.01 | 0.03 |
| Hf64 | 3.18 | −0.26 2.22 −2.26 | 0.12 |
| Hf65 | 3.37 | 0.91 −0.89 −3.12 | 0.09 |
| Hf51 | 3.39 | 0.96 3.16 0.74 | 0.01 |
| Hf43 | 3.63 | −2.09 −2.20 1.99 | 0.04 |
| Hf47 | 3.85 | −2.06 3.18 0.70 | 0.07 |

E_defect − E_perfect = −3775.7572 − (−3809.5153) = 33.758 eV.

With the second sampling of k the same atoms gave this.

```
   1 F= -.37759590E+04 E0= -.37757555E+04  d E =-.407005E+00
```

There the difference is −3775.7555 − (−3809.5070) = 33.752 eV, which is the one used, as that mesh is denser. The error bar is √(0.007² + 0.000²), which is rounded to 0.01 eV.

Against the pure elements, E_f = 33.752 − (−11.032) + (−44.976) = −0.19 ± 0.01 eV. It becomes −0.19 − (−1.39) + (0.05) = 1.25 eV when fixed by the rival phases.

### The Mo vacancy, on site Mo4

#### Charge 0

VASP printed this energy after each step of the relaxation, in eV, and then these last iterations.

```
   1 F= -.37825339E+04 E0= -.37823094E+04  d E =-.448979E+00
   1 F= -.37826578E+04 E0= -.37824368E+04  d E =-.378266E+04
   2 F= -.37826804E+04 E0= -.37824604E+04  d E =-.378268E+04
   3 F= -.37826876E+04 E0= -.37824686E+04  d E =-.378269E+04
   4 F= -.37826904E+04 E0= -.37824723E+04  d E =-.378269E+04
   5 F= -.37826912E+04 E0= -.37824730E+04  d E =-.378269E+04
   1 F= -.37826914E+04 E0= -.37824733E+04  d E =-.436194E+00

       N       E                     dE             d eps       ncg     rms          rms(c)
...
DAV:   5    -0.378269233210E+04    0.90307E-04   -0.35986E-02 12990   0.410E-01    0.973E-01
DAV:   6    -0.378269208205E+04    0.25004E-03   -0.19509E-02 12480   0.311E-01    0.653E-01
DAV:   7    -0.378269181625E+04    0.26580E-03   -0.10425E-02 12855   0.223E-01    0.279E-01
DAV:   8    -0.378269163711E+04    0.17914E-03   -0.42722E-03 10815   0.156E-01    0.215E-01
DAV:   9    -0.378269139647E+04    0.24064E-03   -0.14347E-03  9735   0.953E-02    0.709E-02
DAV:  10    -0.378269139083E+04    0.56350E-05   -0.22632E-04  5655   0.372E-02
   1 F= -.37826914E+04 E0= -.37824733E+04  d E =-.436194E+00

  free  energy   TOTEN  =     -3782.69139083 eV
  energy  without entropy=    -3782.25519643  energy(sigma->0) =    -3782.47329363
```

It started from PET-MAD's structure, slightly shaken. In 7 steps F fell by 0.16 eV, E0 ended at −3782.4733 eV, and the largest force ended at 0.019 eV/Å. The relaxation and the second sampling of k took 61 min of wall time on 60 CPU cores.

Its atoms are Ga 1 to 8, Mo 9 to 39 and Hf 40 to 103. These are the relaxed atoms nearest to the defect, and any others that moved far.

| Atom | From the defect (Å) | Offset x, y, z (Å) | Moved (Å) |
|---|---|---|---|
| Hf63 | 2.55 | 2.05 1.09 −1.06 | 0.21 |
| Hf44 | 2.56 | 2.05 −1.11 1.05 | 0.20 |
| Ga1 | 2.66 | −0.18 −0.62 2.58 | 0.04 |
| Ga7 | 2.66 | −0.18 0.60 −2.59 | 0.04 |
| Hf103 | 2.80 | −2.39 0.46 1.38 | 0.06 |
| Hf100 | 2.83 | −2.40 −0.48 −1.41 | 0.05 |
| Hf46 | 2.83 | 0.44 2.05 1.91 | 0.09 |
| Hf57 | 2.86 | 0.45 −2.07 −1.92 | 0.07 |
| Hf42 | 2.96 | −1.12 2.65 −0.68 | 0.06 |
| Hf40 | 2.97 | −1.11 −2.67 0.67 | 0.05 |
| Hf43 | 4.27 | 1.90 3.81 −0.36 | 0.03 |
| Hf45 | 4.29 | 1.91 −3.83 0.35 | 0.03 |
| Ga4 | 4.35 | 4.35 −0.01 −0.01 | 0.10 |
| Hf50 | 4.41 | 3.41 2.03 1.92 | 0.02 |

E_defect − E_perfect = −3782.4733 − (−3809.5153) = 27.042 eV.

With the second sampling of k the same atoms gave this.

```
   1 F= -.37826962E+04 E0= -.37824731E+04  d E =-.446309E+00
```

There the difference is −3782.4731 − (−3809.5070) = 27.034 eV, which is the one used, as that mesh is denser. The error bar is √(0.008² + 0.000²), which is rounded to 0.01 eV.

Against the pure elements, E_f = 27.034 + (−25.886) = 1.15 ± 0.01 eV. It becomes 1.15 + (−0.21) = 0.94 eV when fixed by the rival phases.

### The Mo-on-Ga antisite, on site Ga1

#### Charge 0

VASP printed this energy after each step of the relaxation, in eV, and then these last iterations.

```
   1 F= -.38221366E+04 E0= -.38219128E+04  d E =-.447576E+00
   1 F= -.38223102E+04 E0= -.38220907E+04  d E =-.382231E+04
   2 F= -.38223478E+04 E0= -.38221291E+04  d E =-.382235E+04
   3 F= -.38223669E+04 E0= -.38221491E+04  d E =-.382237E+04
   4 F= -.38223750E+04 E0= -.38221578E+04  d E =-.382238E+04
   5 F= -.38223776E+04 E0= -.38221603E+04  d E =-.382238E+04
   6 F= -.38223783E+04 E0= -.38221611E+04  d E =-.382238E+04
   1 F= -.38223785E+04 E0= -.38221614E+04  d E =-.434188E+00

       N       E                     dE             d eps       ncg     rms          rms(c)
...
DAV:   5    -0.382237902708E+04    0.15670E-02   -0.48134E-02 12120   0.434E-01    0.113E+00
DAV:   6    -0.382238058880E+04   -0.15617E-02   -0.30070E-02 13035   0.382E-01    0.799E-01
DAV:   7    -0.382237919788E+04    0.13909E-02   -0.22116E-02 12975   0.320E-01    0.334E-01
DAV:   8    -0.382237881831E+04    0.37958E-03   -0.68700E-03 11430   0.195E-01    0.197E-01
DAV:   9    -0.382237850788E+04    0.31043E-03   -0.22665E-03 10755   0.116E-01    0.832E-02
DAV:  10    -0.382237850830E+04   -0.41665E-06   -0.30306E-04  6000   0.424E-02
   1 F= -.38223785E+04 E0= -.38221614E+04  d E =-.434188E+00

  free  energy   TOTEN  =     -3822.37850830 eV
  energy  without entropy=    -3821.94431984  energy(sigma->0) =    -3822.16141407
```

It started from PET-MAD's structure, slightly shaken. In 8 steps F fell by 0.24 eV, E0 ended at −3822.1614 eV, and the largest force ended at 0.022 eV/Å. The relaxation and the second sampling of k took 63 min of wall time on 60 CPU cores.

Its atoms are Ga 1 to 7, Mo 8 to 40 and Hf 41 to 104. These are the relaxed atoms nearest to the defect, and any others that moved far.

| Atom | From the defect (Å) | Offset x, y, z (Å) | Moved (Å) |
|---|---|---|---|
| Mo8 (the defect's) | 0.00 | 0.00 0.00 0.00 | 0.15 |
| Hf48 | 2.69 | 2.23 0.39 1.45 | 0.07 |
| Hf45 | 2.70 | 2.18 −0.50 −1.50 | 0.07 |
| Mo12 | 2.74 | 0.00 0.69 −2.65 | 0.12 |
| Mo20 | 2.74 | 0.00 −0.69 2.66 | 0.09 |
| Hf104 | 2.77 | −2.31 1.03 −1.13 | 0.07 |
| Hf85 | 2.80 | −2.32 −1.12 1.10 | 0.07 |
| Hf47 | 2.81 | 0.38 2.71 −0.64 | 0.05 |
| Hf42 | 2.84 | 0.40 −2.74 0.63 | 0.02 |
| Hf59 | 3.03 | −1.18 2.02 1.93 | 0.01 |
| Hf41 | 3.06 | −1.15 −2.08 −1.94 | 0.02 |
| Hf60 | 4.30 | 1.86 3.16 2.24 | 0.01 |
| Hf51 | 4.34 | 3.41 2.60 −0.66 | 0.02 |
| Hf46 | 4.39 | 1.89 −3.26 −2.25 | 0.01 |

E_defect − E_perfect = −3822.1614 − (−3809.5153) = −12.646 eV.

With the second sampling of k the same atoms gave this.

```
   1 F= -.38223909E+04 E0= -.38221722E+04  d E =-.437407E+00
```

There the difference is −3822.1722 − (−3809.5070) = −12.665 eV, which is the one used, as that mesh is denser. The error bar is √(0.019² + 0.000²), which is rounded to 0.02 eV.

Against the pure elements, E_f = −12.665 + (−11.032) − (−25.886) = 2.19 ± 0.02 eV. It becomes 2.19 + (−1.39) − (−0.21) = 1.00 eV when fixed by the rival phases.

### The Mo-on-Hf antisite, on site Hf14

#### Charge 0

VASP printed this energy after each step of the relaxation, in eV, and then these last iterations.

```
   1 F= -.37901564E+04 E0= -.37899464E+04  d E =-.420003E+00
   1 F= -.37903434E+04 E0= -.37901352E+04  d E =-.379034E+04
   2 F= -.37903632E+04 E0= -.37901549E+04  d E =-.379036E+04
   3 F= -.37903658E+04 E0= -.37901574E+04  d E =-.379037E+04
   4 F= -.37903670E+04 E0= -.37901580E+04  d E =-.379037E+04
   5 F= -.37903685E+04 E0= -.37901596E+04  d E =-.379037E+04
   1 F= -.37903692E+04 E0= -.37901603E+04  d E =-.417977E+00

       N       E                     dE             d eps       ncg     rms          rms(c)
...
DAV:   5    -0.379037037304E+04    0.56693E-03   -0.65564E-02 12375   0.563E-01    0.127E+00
DAV:   6    -0.379037126811E+04   -0.89507E-03   -0.37632E-02 13620   0.487E-01    0.973E-01
DAV:   7    -0.379037007927E+04    0.11888E-02   -0.23357E-02 12945   0.372E-01    0.404E-01
DAV:   8    -0.379036980602E+04    0.27324E-03   -0.14766E-02 13215   0.282E-01    0.252E-01
DAV:   9    -0.379036924037E+04    0.56566E-03   -0.37112E-03 10695   0.144E-01    0.139E-01
DAV:  10    -0.379036924913E+04   -0.87649E-05   -0.53003E-04  7350   0.519E-02
   1 F= -.37903692E+04 E0= -.37901603E+04  d E =-.417977E+00

  free  energy   TOTEN  =     -3790.36924913 eV
  energy  without entropy=    -3789.95127166  energy(sigma->0) =    -3790.16026040
```

It started from PET-MAD's structure, slightly shaken. In 7 steps F fell by 0.21 eV, E0 ended at −3790.1603 eV, and the largest force ended at 0.025 eV/Å. The relaxation and the second sampling of k took 79 min of wall time on 60 CPU cores.

Its atoms are Ga 1 to 8, Mo 9 to 41 and Hf 42 to 104. These are the relaxed atoms nearest to the defect, and any others that moved far.

| Atom | From the defect (Å) | Offset x, y, z (Å) | Moved (Å) |
|---|---|---|---|
| Mo25 (the defect's) | 0.00 | 0.00 0.00 0.00 | 0.09 |
| Hf54 | 2.69 | 0.18 2.60 0.67 | 0.27 |
| Hf84 | 2.86 | −0.04 −2.78 −0.68 | 0.04 |
| Mo17 | 2.98 | 2.28 −1.67 0.94 | 0.01 |
| Mo31 | 2.99 | 0.01 −1.97 2.25 | 0.01 |
| Mo32 | 3.00 | −2.30 −1.67 0.96 | 0.01 |
| Mo11 | 3.00 | 2.28 −1.06 −1.64 | 0.01 |
| Mo30 | 3.01 | −2.29 −1.05 −1.64 | 0.03 |
| Mo39 | 3.03 | 0.02 −0.75 −2.93 | 0.01 |
| Hf50 | 3.24 | −2.99 1.22 0.29 | 0.09 |
| Hf66 | 3.25 | −1.47 1.82 −2.26 | 0.08 |
| Hf51 | 3.27 | −1.50 0.59 2.85 | 0.03 |
| Hf74 | 3.27 | 3.04 1.18 0.27 | 0.04 |
| Hf89 | 3.29 | 1.52 0.62 2.85 | 0.03 |

E_defect − E_perfect = −3790.1603 − (−3809.5153) = 19.355 eV.

With the second sampling of k the same atoms gave this.

```
   1 F= -.37903892E+04 E0= -.37901841E+04  d E =-.410217E+00
```

There the difference is −3790.1841 − (−3809.5070) = 19.323 eV, which is the one used, as that mesh is denser. The error bar is √(0.032² + 0.001²), which is rounded to 0.03 eV.

Against the pure elements, E_f = 19.323 − (−25.886) + (−44.976) = 0.23 ± 0.03 eV. It becomes 0.23 − (−0.21) + (0.05) = 0.49 eV when fixed by the rival phases.

### The Hf vacancy, on site Hf5

#### Charge 0

VASP printed this energy after each step of the relaxation, in eV, and then these last iterations.

```
   1 F= -.37621618E+04 E0= -.37619503E+04  d E =-.422985E+00
   1 F= -.37623479E+04 E0= -.37621387E+04  d E =-.376235E+04
   2 F= -.37623732E+04 E0= -.37621643E+04  d E =-.376237E+04
   3 F= -.37623807E+04 E0= -.37621720E+04  d E =-.376238E+04
   4 F= -.37623847E+04 E0= -.37621760E+04  d E =-.376238E+04
   5 F= -.37623870E+04 E0= -.37621782E+04  d E =-.376239E+04
   6 F= -.37623875E+04 E0= -.37621787E+04  d E =-.376239E+04
   7 F= -.37623888E+04 E0= -.37621800E+04  d E =-.376239E+04
   1 F= -.37623888E+04 E0= -.37621802E+04  d E =-.417238E+00

       N       E                     dE             d eps       ncg     rms          rms(c)
...
DAV:   5    -0.376238921120E+04    0.20456E-02   -0.58572E-02 12645   0.525E-01    0.120E+00
DAV:   6    -0.376239138981E+04   -0.21786E-02   -0.40119E-02 12795   0.426E-01    0.939E-01
DAV:   7    -0.376238971317E+04    0.16766E-02   -0.26581E-02 12720   0.332E-01    0.424E-01
DAV:   8    -0.376238928091E+04    0.43226E-03   -0.10305E-02 12330   0.219E-01    0.257E-01
DAV:   9    -0.376238880116E+04    0.47975E-03   -0.34376E-03 11205   0.138E-01    0.128E-01
DAV:  10    -0.376238879778E+04    0.33796E-05   -0.37050E-04  6480   0.444E-02
   1 F= -.37623888E+04 E0= -.37621802E+04  d E =-.417238E+00

  free  energy   TOTEN  =     -3762.38879778 eV
  energy  without entropy=    -3761.97155975  energy(sigma->0) =    -3762.18017876
```

It started from PET-MAD's structure, slightly shaken. In 9 steps F fell by 0.23 eV, E0 ended at −3762.1802 eV, and the largest force ended at 0.017 eV/Å. The relaxation and the second sampling of k took 188 min of wall time on 60 CPU cores.

Its atoms are Ga 1 to 8, Mo 9 to 40 and Hf 41 to 103. These are the relaxed atoms nearest to the defect, and any others that moved far.

| Atom | From the defect (Å) | Offset x, y, z (Å) | Moved (Å) |
|---|---|---|---|
| Hf45 | 2.49 | −0.30 −2.37 −0.71 | 0.36 |
| Ga4 | 2.57 | 2.10 1.00 −1.09 | 0.18 |
| Mo12 | 2.63 | −2.15 0.95 −1.17 | 0.19 |
| Hf47 | 2.71 | 0.03 0.86 2.58 | 0.32 |
| Ga1 | 2.73 | −2.33 0.40 1.35 | 0.14 |
| Mo16 | 2.80 | 2.36 0.42 1.45 | 0.09 |
| Hf63 | 3.14 | −0.05 2.15 −2.29 | 0.08 |
| Hf48 | 3.33 | 1.29 −2.18 2.16 | 0.12 |
| Hf65 | 3.33 | 2.87 −1.61 −0.53 | 0.11 |
| Hf50 | 3.46 | 1.20 3.15 0.77 | 0.03 |
| Hf64 | 3.51 | 1.24 −0.94 −3.15 | 0.06 |
| Hf42 | 3.57 | −1.83 −2.21 2.12 | 0.07 |
| Hf46 | 3.75 | −1.85 3.17 0.78 | 0.07 |
| Hf41 | 3.77 | −3.40 −1.53 −0.55 | 0.05 |

E_defect − E_perfect = −3762.1802 − (−3809.5153) = 47.335 eV.

With the second sampling of k the same atoms gave this.

```
   1 F= -.37623958E+04 E0= -.37621842E+04  d E =-.423276E+00
```

There the difference is −3762.1842 − (−3809.5070) = 47.323 eV, which is the one used, as that mesh is denser. The error bar is √(0.012² + 0.000²), which is rounded to 0.01 eV.

Against the pure elements, E_f = 47.323 + (−44.976) = 2.35 ± 0.01 eV. It becomes 2.35 + (0.05) = 2.40 eV when fixed by the rival phases.

### The Hf-on-Ga antisite, on site Ga1

#### Charge 0

VASP printed this energy after each step of the relaxation, in eV, and then these last iterations.

```
   1 F= -.38405007E+04 E0= -.38402810E+04  d E =-.439523E+00
   1 F= -.38406519E+04 E0= -.38404344E+04  d E =-.384065E+04
   2 F= -.38406701E+04 E0= -.38404531E+04  d E =-.384067E+04
   3 F= -.38406749E+04 E0= -.38404587E+04  d E =-.384067E+04
   4 F= -.38406763E+04 E0= -.38404606E+04  d E =-.384068E+04
   5 F= -.38406715E+04 E0= -.38404569E+04  d E =-.384067E+04
   6 F= -.38406771E+04 E0= -.38404617E+04  d E =-.384068E+04
   1 F= -.38406777E+04 E0= -.38404624E+04  d E =-.430524E+00

       N       E                     dE             d eps       ncg     rms          rms(c)
...
DAV:   4    -0.384067816295E+04    0.14854E-03   -0.71285E-02 11820   0.544E-01    0.931E-01
DAV:   5    -0.384067843906E+04   -0.27611E-03   -0.21997E-02 13095   0.335E-01    0.757E-01
DAV:   6    -0.384067809046E+04    0.34860E-03   -0.11804E-02 12765   0.243E-01    0.553E-01
DAV:   7    -0.384067778705E+04    0.30342E-03   -0.43007E-03 11850   0.149E-01    0.216E-01
DAV:   8    -0.384067777851E+04    0.85379E-05   -0.25979E-03 10380   0.117E-01    0.118E-01
DAV:   9    -0.384067767806E+04    0.10045E-03   -0.86129E-04  8265   0.725E-02
   1 F= -.38406777E+04 E0= -.38404624E+04  d E =-.430524E+00

  free  energy   TOTEN  =     -3840.67767806 eV
  energy  without entropy=    -3840.24715448  energy(sigma->0) =    -3840.46241627
```

It started from PET-MAD's structure, slightly shaken. In 8 steps F fell by 0.18 eV, E0 ended at −3840.4624 eV, and the largest force ended at 0.017 eV/Å. The relaxation and the second sampling of k took 133 min of wall time on 60 CPU cores.

Its atoms are Ga 1 to 7, Mo 8 to 39 and Hf 40 to 104. These are the relaxed atoms nearest to the defect, and any others that moved far.

| Atom | From the defect (Å) | Offset x, y, z (Å) | Moved (Å) |
|---|---|---|---|
| Hf40 (the defect's) | 0.00 | 0.00 0.00 0.00 | 0.14 |
| Mo11 | 2.76 | 0.03 0.71 −2.66 | 0.13 |
| Mo19 | 2.76 | 0.02 −0.67 2.68 | 0.11 |
| Hf48 | 2.79 | 2.31 0.44 1.50 | 0.12 |
| Hf45 | 2.79 | 2.29 −0.45 −1.52 | 0.12 |
| Hf104 | 2.83 | −2.34 1.11 −1.14 | 0.03 |
| Hf85 | 2.85 | −2.37 −1.11 1.12 | 0.03 |
| Hf42 | 2.90 | 0.38 −2.79 0.68 | 0.12 |
| Hf47 | 2.91 | 0.36 2.81 −0.67 | 0.12 |
| Hf41 | 3.08 | −1.16 −2.08 −1.96 | 0.04 |
| Hf59 | 3.09 | −1.18 2.08 1.96 | 0.04 |
| Hf60 | 4.31 | 1.84 3.20 2.23 | 0.04 |
| Hf46 | 4.33 | 1.86 −3.21 −2.23 | 0.03 |
| Hf51 | 4.34 | 3.39 2.63 −0.66 | 0.04 |

E_defect − E_perfect = −3840.4624 − (−3809.5153) = −30.947 eV.

With the second sampling of k the same atoms gave this.

```
   1 F= -.38406699E+04 E0= -.38404443E+04  d E =-.451049E+00
```

There the difference is −3840.4443 − (−3809.5070) = −30.937 eV, which is the one used, as that mesh is denser. The error bar is √(0.010² + 0.000²), which is rounded to 0.01 eV.

Against the pure elements, E_f = −30.937 + (−11.032) − (−44.976) = 3.01 ± 0.01 eV. It becomes 3.01 + (−1.39) − (0.05) = 1.56 eV when fixed by the rival phases.

### The Hf-on-Mo antisite, on site Mo4

#### Charge 0

VASP printed this energy after each step of the relaxation, in eV, and then these last iterations.

```
   1 F= -.38283171E+04 E0= -.38281049E+04  d E =-.424404E+00
   1 F= -.38284762E+04 E0= -.38282687E+04  d E =-.382848E+04
   2 F= -.38284895E+04 E0= -.38282818E+04  d E =-.382849E+04
   3 F= -.38284925E+04 E0= -.38282849E+04  d E =-.382849E+04
   1 F= -.38284935E+04 E0= -.38282862E+04  d E =-.414711E+00

       N       E                     dE             d eps       ncg     rms          rms(c)
...
DAV:   5    -0.382849536510E+04    0.80230E-03   -0.12887E-01 12855   0.799E-01    0.192E+00
DAV:   6    -0.382850035444E+04   -0.49893E-02   -0.96506E-02 12960   0.658E-01    0.940E-01
DAV:   7    -0.382849438123E+04    0.59732E-02   -0.63478E-02 13335   0.531E-01    0.396E-01
DAV:   8    -0.382849367466E+04    0.70657E-03   -0.10094E-02 12420   0.219E-01    0.211E-01
DAV:   9    -0.382849352825E+04    0.14641E-03   -0.24289E-03 11415   0.113E-01    0.111E-01
DAV:  10    -0.382849351530E+04    0.12955E-04   -0.40575E-04  6120   0.541E-02
   1 F= -.38284935E+04 E0= -.38282862E+04  d E =-.414711E+00

  free  energy   TOTEN  =     -3828.49351530 eV
  energy  without entropy=    -3828.07880423  energy(sigma->0) =    -3828.28615977
```

It started from PET-MAD's structure, slightly shaken. In 5 steps F fell by 0.18 eV, E0 ended at −3828.2862 eV, and the largest force ended at 0.031 eV/Å. The relaxation and the second sampling of k took 83 min of wall time on 60 CPU cores.

Its atoms are Ga 1 to 8, Mo 9 to 39 and Hf 40 to 104. These are the relaxed atoms nearest to the defect, and any others that moved far.

| Atom | From the defect (Å) | Offset x, y, z (Å) | Moved (Å) |
|---|---|---|---|
| Hf40 (the defect's) | 0.00 | 0.00 0.00 0.00 | 0.02 |
| Ga7 | 2.68 | −0.17 0.59 −2.61 | 0.03 |
| Ga1 | 2.68 | −0.17 −0.60 2.61 | 0.03 |
| Hf64 | 2.85 | 2.31 1.15 −1.21 | 0.13 |
| Hf45 | 2.85 | 2.31 −1.15 1.21 | 0.13 |
| Hf104 | 2.90 | −2.46 0.53 1.43 | 0.09 |
| Hf101 | 2.90 | −2.47 −0.52 −1.44 | 0.09 |
| Hf58 | 2.99 | 0.39 −2.15 −2.04 | 0.10 |
| Hf47 | 2.99 | 0.37 2.15 2.04 | 0.09 |
| Hf41 | 3.02 | −1.20 −2.70 0.63 | 0.05 |
| Hf43 | 3.02 | −1.21 2.69 −0.63 | 0.05 |
| Hf44 | 4.24 | 1.83 3.81 −0.32 | 0.03 |
| Hf46 | 4.24 | 1.84 −3.81 0.33 | 0.03 |
| Hf51 | 4.40 | 3.39 2.03 1.94 | 0.02 |

E_defect − E_perfect = −3828.2862 − (−3809.5153) = −18.771 eV.

With the second sampling of k the same atoms gave this.

```
   1 F= -.38284942E+04 E0= -.38282839E+04  d E =-.420619E+00
```

There the difference is −3828.2839 − (−3809.5070) = −18.777 eV, which is the one used, as that mesh is denser. The error bar is √(0.006² + 0.000²), which is rounded to 0.01 eV.

Against the pure elements, E_f = −18.777 + (−25.886) − (−44.976) = 0.31 ± 0.01 eV. It becomes 0.31 + (−0.21) − (0.05) = 0.05 eV when fixed by the rival phases.

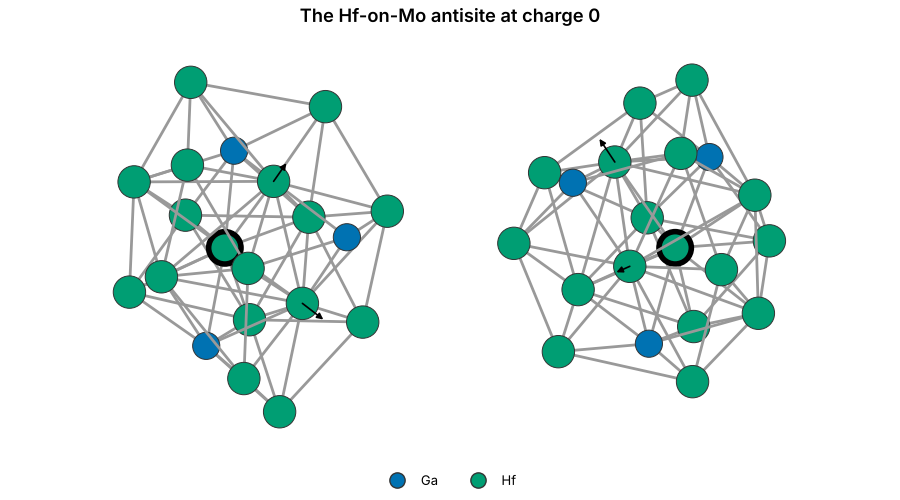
The relaxed atoms within 4.6 Å of the Hf-on-Mo antisite at charge 0, in two views. The defect's own atom has a thick black ring. An arrow starts at an atom's new place and shows the move that brought it there, 6 times enlarged, where that is over 0.1 Å.

## All the formation energies

| Defect | fixed by the rival phases (eV) | Error bar (eV) |
|---|---|---|
| Ga vacancy | 1.50 | 0.02 |
| Ga-on-Mo antisite | −0.18 | 0.01 |
| Ga-on-Hf antisite | 1.25 | 0.01 |
| Mo vacancy | 0.94 | 0.01 |
| Mo-on-Ga antisite | 1.00 | 0.02 |
| Mo-on-Hf antisite | 0.49 | 0.03 |
| Hf vacancy | 2.40 | 0.01 |
| Hf-on-Ga antisite | 1.56 | 0.01 |
| Hf-on-Mo antisite | 0.05 | 0.01 |

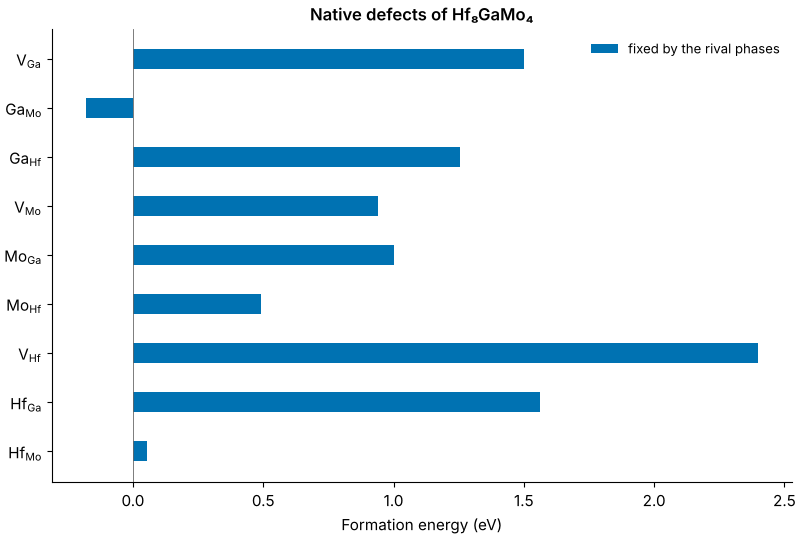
Each defect's formation energy at the chemical potentials that the neighbouring phases fix. V is a vacancy. A pair of elements is an atom of the first on a site of the second.

## Disorder that keeps the composition

A set of defects that keeps the composition has an energy that depends on no chemical potential. Its members are far apart. In its error bar their changes with k add with their signs.

| Set | Defects | Their E_f against the pure elements (eV) | Sum (eV) | For each defect (eV) |
|---|---|---|---|---|
| Mo–Hf exchange | Mo-on-Hf antisite, Hf-on-Mo antisite | (0.23) + (0.31) | 0.55 ± 0.04 | 0.27 |
| Ga–Mo exchange | Ga-on-Mo antisite, Mo-on-Ga antisite | (−1.37) + (2.19) | 0.82 ± 0.03 | 0.41 |
| Ga–Hf exchange | Ga-on-Hf antisite, Hf-on-Ga antisite | (−0.19) + (3.01) | 2.81 ± 0.01 | 1.41 |
| Schottky set | Ga vacancy, 8 × Hf vacancy, 4 × Mo vacancy | (2.89) + 8 × (2.35) + 4 × (1.15), with 13 atoms returned to the crystal at −0.139 each | 24.46 ± 0.16 | 1.88 |

## Limits

The supercell has 104 atoms, and no larger one was tried. Each kind was calculated on one site, from one start. Clusters and impurities are left out, so the cheapest defect is only that among defects of single atoms. The error bars cover the k-points, and the unfinished relaxation, and leave out the cell's size, the functional and any lower minimum that no start found.
